# Fermi surface and conduction: Li20Zr2Ti, polymorph F1

The bands are VASP's, in r²SCAN, with a Hubbard U where the polymorph has one.

Li20Zr2Ti is treated as an alloy, with no charges.

## Fermi surface and conduction of Li20Zr2Ti (F1)

The values are those of state F1-1, which stands for the polymorph.

The cell, in Å, is the one relaxed in r²SCAN+rVV10, with 23 atoms. Tensors are in its Cartesian frame.

```
    3.0816     0.0007    -0.0018
    0.0117     3.0819    -0.0009
    1.4902     1.4772    50.2133
```

The density was found in r²SCAN without spin polarisation or U, in VASP, with plane waves to 500 eV on a 10×10×2 mesh. The density didn't settle in a first try, of 100 steps, which the time below includes. The levels were then calculated on a 22×22×4 mesh, at 972 distinct points, and BoltzTraP2's Fourier series carried them to a 165×165×9 one. The series was made smooth as if the cell were 22 Å long, since the dispersion along a longer one would fade between the calculated points. All that took 7143 s on 16 CPUs (AMD EPYC). These are the levels of the 8 bands that come nearest to the Fermi level, in eV from VASP's value of it, at the 120 points where one is nearest.

| k | Band 43 | Band 46 | Band 47 | Band 48 | Band 50 | Band 52 | Band 53 | Band 55 |
| --- | --- | --- | --- | --- | --- | --- | --- | --- |
| (0.364, 0, 0) | −1.234 | −0.665 | −0.563 | −0.424 | 0.000 | 0.424 | 0.607 | 0.928 |
| (−0.409, 0.227, 0) | −0.576 | −0.167 | 0.000 | 0.195 | 0.562 | 0.923 | 1.102 | 1.325 |
| (−0.364, 0.318, 0) | −0.443 | 0.000 | 0.026 | 0.446 | 0.943 | 1.496 | 1.674 | 1.733 |
| (0, 0.364, 0) | −1.235 | −0.665 | −0.564 | −0.424 | 0.000 | 0.424 | 0.606 | 0.927 |
| (−0.318, 0.364, 0) | −0.443 | 0.000 | 0.026 | 0.445 | 0.942 | 1.496 | 1.674 | 1.733 |
| (0.5, 0, 0.25) | −0.458 | −0.354 | −0.290 | −0.265 | −0.172 | −0.084 | −0.056 | 0.000 |
| (−0.182, 0.136, 0.25) | −2.032 | −1.345 | −1.276 | −1.060 | −0.438 | 0.000 | 0.371 | 0.959 |
| (−0.227, 0.409, 0.25) | −0.574 | −0.160 | 0.000 | 0.171 | 0.539 | 0.919 | 1.093 | 1.316 |
| (0.136, −0.182, 0.25) | −2.032 | −1.345 | −1.276 | −1.061 | −0.438 | 0.000 | 0.370 | 0.959 |
| (0.318, 0.318, 0.5) | −0.773 | −0.433 | −0.268 | 0.000 | 0.520 | 1.111 | 1.386 | 1.718 |
| (−0.318, 0.182, 0) | −1.102 | −0.716 | −0.436 | −0.362 | 0.001 | 0.534 | 0.607 | 1.172 |
| (0.364, 0.273, 0) | −0.761 | −0.306 | −0.157 | −0.001 | 0.478 | 1.031 | 1.357 | 1.621 |
| (−0.182, 0.318, 0) | −1.102 | −0.716 | −0.436 | −0.362 | 0.001 | 0.533 | 0.608 | 1.172 |
| (0.273, 0.364, 0) | −0.761 | −0.306 | −0.157 | −0.001 | 0.477 | 1.030 | 1.356 | 1.620 |
| (−0.227, 0.409, 0) | −0.576 | −0.167 | −0.001 | 0.194 | 0.562 | 0.923 | 1.101 | 1.324 |
| (0.091, 0.045, 0.25) | −2.623 | −1.879 | −1.763 | −1.530 | −0.814 | −0.447 | −0.001 | 0.844 |
| (0.045, 0.091, 0.25) | −2.623 | −1.879 | −1.763 | −1.530 | −0.814 | −0.447 | −0.001 | 0.844 |
| (0.409, 0.227, 0.25) | −0.579 | −0.183 | −0.001 | 0.192 | 0.557 | 0.923 | 1.106 | 1.347 |
| (0.455, 0.273, 0.25) | −0.001 | 0.433 | 0.493 | 0.755 | 0.990 | 1.065 | 1.079 | 1.180 |
| (−0.273, 0.273, 0.25) | −1.016 | −0.625 | −0.583 | −0.463 | 0.001 | 0.576 | 0.891 | 1.376 |
| (0.227, 0.409, 0.25) | −0.580 | −0.184 | −0.001 | 0.191 | 0.556 | 0.923 | 1.105 | 1.346 |
| (0.273, 0.455, 0.25) | −0.001 | 0.432 | 0.493 | 0.754 | 0.990 | 1.065 | 1.078 | 1.181 |
| (0.273, −0.273, 0.25) | −1.017 | −0.625 | −0.583 | −0.463 | 0.001 | 0.575 | 0.892 | 1.376 |
| (0.409, −0.227, 0.25) | −0.574 | −0.159 | 0.001 | 0.171 | 0.539 | 0.919 | 1.093 | 1.315 |
| (0.409, 0.227, 0.5) | −0.576 | −0.169 | −0.001 | 0.153 | 0.516 | 0.915 | 1.091 | 1.323 |
| (0.409, 0.045, 0) | −0.887 | −0.470 | −0.347 | −0.198 | 0.141 | 0.453 | 0.590 | 0.709 |
| (0.5, 0.045, 0) | −0.444 | −0.309 | −0.284 | −0.217 | −0.125 | −0.048 | −0.041 | 0.034 |
| (0, 0.5, 0) | −0.467 | −0.332 | −0.310 | −0.245 | −0.152 | −0.078 | −0.064 | 0.002 |
| (0.091, 0.364, 0.25) | −1.140 | −0.748 | −0.429 | −0.398 | 0.002 | 0.436 | 0.553 | 0.981 |
| (0.227, 0.409, 0.5) | −0.576 | −0.169 | −0.002 | 0.153 | 0.516 | 0.914 | 1.092 | 1.324 |
| (0.091, 0, 0) | −2.697 | −1.923 | −1.791 | −1.534 | −0.834 | −0.493 | −0.003 | 0.848 |
| (0, 0.091, 0) | −2.697 | −1.923 | −1.791 | −1.534 | −0.834 | −0.493 | −0.003 | 0.847 |
| (0.409, 0.227, 0) | −0.574 | −0.156 | −0.003 | 0.132 | 0.483 | 0.907 | 1.082 | 1.309 |
| (0.045, 0.409, 0) | −0.887 | −0.470 | −0.348 | −0.198 | 0.141 | 0.452 | 0.589 | 0.708 |
| (0.227, 0.409, 0) | −0.574 | −0.156 | −0.003 | 0.132 | 0.482 | 0.907 | 1.081 | 1.307 |
| (0.273, 0.5, 0) | 0.420 | 0.514 | 0.562 | 0.618 | 0.724 | 0.866 | 0.890 | 1.024 |
| (0.5, 0.045, 0.25) | −0.438 | −0.325 | −0.271 | −0.239 | −0.142 | −0.055 | −0.037 | 0.028 |
| (0.364, 0.091, 0.25) | −1.140 | −0.748 | −0.429 | −0.397 | 0.003 | 0.436 | 0.554 | 0.981 |
| (−0.409, 0.273, 0.25) | −0.365 | −0.003 | 0.209 | 0.358 | 0.792 | 1.244 | 1.388 | 1.579 |
| (0.273, 0.5, 0.25) | 0.427 | 0.522 | 0.578 | 0.613 | 0.727 | 0.867 | 0.882 | 1.027 |
| (−0.273, 0.5, 0.25) | 0.420 | 0.518 | 0.560 | 0.616 | 0.731 | 0.858 | 0.897 | 1.018 |
| (−0.364, 0.182, 0.5) | −0.989 | −0.456 | −0.311 | −0.262 | 0.066 | 0.507 | 0.847 | 1.125 |
| (0.455, 0.273, 0.5) | 0.003 | 0.413 | 0.514 | 0.735 | 0.988 | 1.065 | 1.079 | 1.180 |
| (−0.182, 0.364, 0.5) | −0.990 | −0.456 | −0.311 | −0.262 | 0.066 | 0.507 | 0.847 | 1.126 |
| (0.273, 0.455, 0.5) | 0.003 | 0.412 | 0.514 | 0.735 | 0.987 | 1.064 | 1.078 | 1.182 |
| (0.273, 0.5, 0.5) | 0.427 | 0.524 | 0.577 | 0.610 | 0.731 | 0.856 | 0.891 | 1.022 |
| (0.227, 0.091, 0) | −2.003 | −1.306 | −1.189 | −0.951 | −0.353 | −0.004 | 0.411 | 0.926 |
| (0.091, 0.227, 0) | −2.003 | −1.307 | −1.189 | −0.952 | −0.353 | −0.004 | 0.411 | 0.927 |
| (0.5, 0.273, 0) | 0.421 | 0.515 | 0.562 | 0.619 | 0.729 | 0.867 | 0.891 | 1.022 |
| (−0.273, 0, 0.25) | −1.831 | −1.127 | −1.068 | −0.855 | −0.270 | 0.118 | 0.395 | 1.029 |
| (−0.227, 0, 0.25) | −2.082 | −1.359 | −1.273 | −1.101 | −0.465 | −0.004 | 0.268 | 0.929 |
| (−0.318, 0.091, 0.25) | −1.410 | −0.881 | −0.758 | −0.491 | 0.004 | 0.269 | 0.586 | 1.074 |
| (0.5, 0.273, 0.25) | 0.428 | 0.522 | 0.578 | 0.616 | 0.731 | 0.868 | 0.883 | 1.024 |
| (−0.409, 0.318, 0.25) | −0.102 | 0.308 | 0.531 | 0.708 | 1.175 | 1.597 | 1.678 | 1.857 |
| (0.273, −0.409, 0.25) | −0.366 | −0.004 | 0.209 | 0.357 | 0.792 | 1.243 | 1.387 | 1.579 |
| (0.318, −0.409, 0.25) | −0.102 | 0.307 | 0.531 | 0.707 | 1.174 | 1.597 | 1.678 | 1.856 |
| (−0.227, −0.409, 0.25) | −0.572 | −0.143 | −0.004 | 0.113 | 0.428 | 0.895 | 1.074 | 1.276 |
| (−0.182, −0.409, 0.25) | −0.712 | −0.284 | −0.145 | 0.004 | 0.219 | 0.638 | 0.842 | 1.037 |
| (0.091, −0.318, 0.25) | −1.411 | −0.882 | −0.759 | −0.492 | 0.004 | 0.268 | 0.586 | 1.074 |
| (0.5, −0.273, 0.25) | 0.421 | 0.519 | 0.560 | 0.615 | 0.727 | 0.859 | 0.897 | 1.018 |
| (0, −0.227, 0.25) | −2.082 | −1.359 | −1.274 | −1.101 | −0.465 | −0.004 | 0.268 | 0.929 |
| (−0.409, −0.227, 0.25) | −0.572 | −0.143 | −0.004 | 0.113 | 0.428 | 0.895 | 1.074 | 1.275 |
| (0.5, −0.045, 0.25) | −0.437 | −0.328 | −0.271 | −0.235 | −0.145 | −0.054 | −0.036 | 0.025 |
| (0.273, 0, 0.5) | −1.832 | −1.128 | −1.067 | −0.855 | −0.270 | 0.118 | 0.395 | 1.028 |
| (−0.091, 0.091, 0.5) | −2.475 | −1.748 | −1.686 | −1.510 | −0.798 | −0.315 | 0.004 | 0.859 |
| (0.5, 0.273, 0.5) | 0.428 | 0.524 | 0.578 | 0.608 | 0.729 | 0.856 | 0.892 | 1.022 |
| (−0.227, 0.182, 0) | −1.673 | −1.078 | −0.953 | −0.616 | −0.362 | 0.205 | 0.493 | 0.938 |
| (−0.182, 0.227, 0) | −1.673 | −1.078 | −0.954 | −0.616 | −0.362 | 0.205 | 0.493 | 0.938 |
| (0.318, 0.182, 0.25) | −1.111 | −0.730 | −0.429 | −0.372 | 0.005 | 0.550 | 0.578 | 1.185 |
| (0.182, 0.318, 0.25) | −1.111 | −0.730 | −0.430 | −0.372 | 0.005 | 0.550 | 0.578 | 1.185 |
| (0, 0.5, 0.25) | −0.459 | −0.353 | −0.291 | −0.266 | −0.173 | −0.090 | −0.055 | −0.005 |
| (0, −0.273, 0.25) | −1.831 | −1.128 | −1.068 | −0.856 | −0.271 | 0.118 | 0.395 | 1.029 |
| (−0.409, −0.182, 0.25) | −0.712 | −0.283 | −0.145 | 0.005 | 0.220 | 0.638 | 0.843 | 1.037 |
| (−0.409, 0.136, 0.5) | −0.793 | −0.334 | −0.164 | −0.005 | 0.184 | 0.475 | 0.675 | 0.880 |
| (0, 0.273, 0.5) | −1.832 | −1.129 | −1.068 | −0.855 | −0.270 | 0.117 | 0.394 | 1.027 |
| (−0.364, 0.045, 0) | −1.207 | −0.678 | −0.536 | −0.411 | 0.006 | 0.420 | 0.586 | 0.936 |
| (−0.045, 0.364, 0) | −1.208 | −0.678 | −0.537 | −0.411 | 0.006 | 0.419 | 0.586 | 0.935 |
| (0.045, 0.5, 0) | −0.446 | −0.304 | −0.291 | −0.217 | −0.126 | −0.058 | −0.038 | 0.026 |
| (−0.409, 0.136, 0.25) | −0.794 | −0.334 | −0.163 | −0.006 | 0.185 | 0.476 | 0.673 | 0.880 |
| (−0.318, 0.318, 0.25) | −0.761 | −0.430 | −0.229 | −0.006 | 0.510 | 1.102 | 1.427 | 1.683 |
| (0.136, −0.409, 0.25) | −0.794 | −0.334 | −0.164 | −0.006 | 0.185 | 0.476 | 0.672 | 0.879 |
| (0.318, −0.318, 0.25) | −0.762 | −0.430 | −0.229 | −0.006 | 0.509 | 1.101 | 1.427 | 1.683 |
| (−0.409, −0.136, 0.25) | −0.803 | −0.339 | −0.166 | −0.006 | 0.175 | 0.461 | 0.683 | 0.888 |
| (0.227, 0, 0.5) | −2.077 | −1.353 | −1.276 | −1.106 | −0.469 | 0.006 | 0.260 | 0.927 |
| (0, 0.227, 0.5) | −2.077 | −1.353 | −1.276 | −1.106 | −0.469 | 0.006 | 0.259 | 0.926 |
| (0.409, 0.318, 0.5) | −0.156 | 0.331 | 0.451 | 0.743 | 1.208 | 1.638 | 1.682 | 1.898 |
| (0.318, 0.409, 0.5) | −0.156 | 0.331 | 0.451 | 0.742 | 1.208 | 1.638 | 1.681 | 1.898 |
| (−0.136, 0.409, 0.5) | −0.794 | −0.334 | −0.164 | −0.006 | 0.184 | 0.474 | 0.673 | 0.880 |
| (0.5, 0, 0) | −0.465 | −0.338 | −0.303 | −0.246 | −0.152 | −0.071 | −0.065 | 0.007 |
| (−0.409, 0.227, 0.25) | −0.569 | −0.143 | 0.007 | 0.130 | 0.482 | 0.908 | 1.076 | 1.294 |
| (0.227, −0.409, 0.25) | −0.569 | −0.143 | 0.007 | 0.130 | 0.482 | 0.907 | 1.075 | 1.292 |
| (−0.136, −0.409, 0.25) | −0.804 | −0.339 | −0.166 | −0.007 | 0.174 | 0.460 | 0.682 | 0.888 |
| (−0.091, −0.409, 0.25) | −0.761 | −0.431 | −0.317 | −0.071 | 0.284 | 0.485 | 0.578 | 0.754 |
| (−0.409, −0.091, 0.25) | −0.760 | −0.430 | −0.316 | −0.071 | 0.285 | 0.485 | 0.579 | 0.755 |
| (0.5, 0, 0.5) | −0.469 | −0.328 | −0.320 | −0.236 | −0.154 | −0.073 | −0.061 | −0.007 |
| (−0.409, 0.182, 0.5) | −0.698 | −0.272 | −0.136 | 0.007 | 0.252 | 0.647 | 0.839 | 1.043 |
| (0.273, 0.273, 0.5) | −1.028 | −0.620 | −0.557 | −0.475 | −0.007 | 0.568 | 0.875 | 1.394 |
| (−0.182, 0.409, 0.5) | −0.698 | −0.272 | −0.137 | 0.007 | 0.252 | 0.647 | 0.839 | 1.044 |
| (−0.227, 0.045, 0.25) | −2.051 | −1.335 | −1.255 | −1.071 | −0.439 | 0.008 | 0.298 | 0.946 |
| (−0.409, 0.182, 0.25) | −0.697 | −0.267 | −0.137 | 0.008 | 0.266 | 0.653 | 0.839 | 1.050 |
| (0.091, −0.409, 0.25) | −0.767 | −0.434 | −0.308 | −0.082 | 0.259 | 0.486 | 0.568 | 0.745 |
| (0.182, −0.409, 0.25) | −0.698 | −0.267 | −0.137 | 0.008 | 0.265 | 0.652 | 0.838 | 1.049 |
| (0.045, −0.227, 0.25) | −2.051 | −1.335 | −1.255 | −1.071 | −0.439 | 0.008 | 0.297 | 0.946 |
| (−0.364, 0.227, 0) | −0.792 | −0.460 | −0.308 | −0.082 | 0.369 | 0.839 | 0.994 | 1.391 |
| (−0.227, 0.364, 0) | −0.792 | −0.460 | −0.308 | −0.082 | 0.368 | 0.839 | 0.994 | 1.390 |
| (0.182, 0.455, 0) | −0.288 | 0.009 | 0.127 | 0.173 | 0.417 | 0.516 | 0.526 | 0.602 |
| (−0.273, 0.045, 0.25) | −1.800 | −1.108 | −1.050 | −0.828 | −0.245 | 0.122 | 0.418 | 1.033 |
| (−0.409, 0.091, 0.25) | −0.767 | −0.433 | −0.307 | −0.081 | 0.260 | 0.486 | 0.570 | 0.746 |
| (−0.045, −0.455, 0.25) | −0.524 | −0.245 | −0.138 | −0.009 | 0.066 | 0.126 | 0.145 | 0.203 |
| (−0.455, −0.045, 0.25) | −0.523 | −0.244 | −0.137 | −0.009 | 0.066 | 0.127 | 0.147 | 0.208 |
| (0.273, 0.045, 0.5) | −1.803 | −1.111 | −1.051 | −0.828 | −0.245 | 0.119 | 0.416 | 1.031 |
| (0.5, 0.045, 0.5) | −0.449 | −0.309 | −0.293 | −0.213 | −0.135 | −0.047 | −0.039 | 0.020 |
| (0.091, 0.091, 0.5) | −2.483 | −1.755 | −1.683 | −1.505 | −0.792 | −0.323 | 0.009 | 0.865 |
| (0.455, 0.182, 0.5) | −0.301 | −0.009 | 0.138 | 0.184 | 0.429 | 0.512 | 0.533 | 0.596 |
| (−0.409, 0.227, 0.5) | −0.568 | −0.137 | 0.009 | 0.118 | 0.452 | 0.902 | 1.071 | 1.278 |
| (−0.227, 0.409, 0.5) | −0.568 | −0.137 | 0.009 | 0.118 | 0.452 | 0.902 | 1.071 | 1.279 |
| (0.182, 0.455, 0.5) | −0.302 | −0.009 | 0.138 | 0.184 | 0.429 | 0.510 | 0.532 | 0.598 |
| (0, 0.5, 0.5) | −0.469 | −0.332 | −0.317 | −0.238 | −0.153 | −0.081 | −0.056 | −0.009 |
| (0.409, 0.182, 0) | −0.708 | −0.261 | −0.149 | 0.010 | 0.282 | 0.661 | 0.841 | 1.062 |
| (0.455, 0.182, 0) | −0.288 | 0.010 | 0.128 | 0.173 | 0.417 | 0.518 | 0.527 | 0.599 |

For the density VASP printed:

```
       N       E                     dE             d eps       ncg     rms          rms(c)
DAV:   1     0.806172009924E+03    0.80617E+03   -0.51375E+04 20592   0.118E+03
DAV:   2    -0.731815408030E+02   -0.87935E+03   -0.83534E+03 25804   0.560E+02
DAV:   3    -0.185922112980E+03   -0.11274E+03   -0.10895E+03 27256   0.152E+02
DAV:   4    -0.189355754264E+03   -0.34336E+01   -0.33483E+01 22032   0.263E+01
DAV:   5    -0.189749988249E+03   -0.39423E+00   -0.39230E+00 30560   0.131E+01
DAV:   6    -0.189756834534E+03   -0.68463E-02   -0.68271E-02 24328   0.111E+00    0.547E+01
DAV:   7    -0.181576624340E+03    0.81802E+01   -0.18419E+02 23152   0.229E+01    0.333E+01
DAV:   8    -0.149690659737E+03    0.31886E+02   -0.87444E+01 25048   0.144E+01    0.443E+01
DAV:   9    -0.149638346661E+03    0.52313E-01   -0.39805E+01 21776   0.126E+01    0.286E+01
DAV:  10    -0.149782931598E+03   -0.14458E+00   -0.20914E+00 26084   0.508E+00    0.289E+01
DAV:  11    -0.149985116789E+03   -0.20219E+00   -0.17682E+00 24360   0.658E+00    0.256E+01
DAV:  12    -0.148769312042E+03    0.12158E+01   -0.19585E+01 22536   0.173E+01    0.169E+01
DAV:  13    -0.152412241016E+03   -0.36429E+01   -0.96612E+00 25336   0.140E+01    0.237E+01
DAV:  14    -0.151769040351E+03    0.64320E+00   -0.59878E-01 24424   0.310E+00    0.209E+01
DAV:  15    -0.150140226793E+03    0.16288E+01   -0.27819E+00 23072   0.711E+00    0.172E+01
DAV:  16    -0.148462798153E+03    0.16774E+01   -0.65970E+00 27076   0.568E+00    0.119E+01
DAV:  17    -0.148657644778E+03   -0.19485E+00   -0.17786E+00 22472   0.259E+00    0.135E+01
DAV:  18    -0.148215295066E+03    0.44235E+00   -0.18765E-01 24876   0.222E+00    0.119E+01
DAV:  19    -0.147491333834E+03    0.72396E+00   -0.61396E-01 23240   0.499E+00    0.873E+00
DAV:  20    -0.147294356312E+03    0.19698E+00   -0.15254E-01 27068   0.259E+00    0.720E+00
DAV:  21    -0.147228648291E+03    0.65708E-01   -0.27704E-02 25328   0.961E-01    0.663E+00
DAV:  22    -0.147085443227E+03    0.14321E+00   -0.59005E-02 26720   0.138E+00    0.559E+00
DAV:  23    -0.146955930490E+03    0.12951E+00   -0.94265E-02 24720   0.124E+00    0.480E+00
DAV:  24    -0.146855505877E+03    0.10042E+00   -0.69578E-02 26788   0.166E+00    0.349E+00
DAV:  25    -0.146834319757E+03    0.21186E-01   -0.12815E-02 23320   0.494E-01    0.315E+00
DAV:  26    -0.146763177642E+03    0.71142E-01   -0.85205E-02 25340   0.159E+00    0.191E+00
DAV:  27    -0.146757951838E+03    0.52258E-02   -0.67008E-03 24560   0.399E-01    0.174E+00
DAV:  28    -0.146748089085E+03    0.98628E-02   -0.57640E-03 23728   0.389E-01    0.146E+00
DAV:  29    -0.146734673656E+03    0.13415E-01   -0.13726E-02 23416   0.674E-01    0.101E+00
DAV:  30    -0.146726368733E+03    0.83049E-02   -0.99260E-03 25192   0.580E-01    0.608E-01
DAV:  31    -0.146726666330E+03   -0.29760E-03   -0.68320E-04 26048   0.134E-01    0.584E-01
DAV:  32    -0.146724751758E+03    0.19146E-02   -0.15003E-03 23352   0.194E-01    0.444E-01
DAV:  33    -0.146722232204E+03    0.25196E-02   -0.49178E-03 25116   0.401E-01    0.188E-01
DAV:  34    -0.146722420497E+03   -0.18829E-03   -0.26312E-04 23648   0.838E-02    0.177E-01
DAV:  35    -0.146722033000E+03    0.38750E-03   -0.40694E-04 23784   0.113E-01    0.110E-01
DAV:  36    -0.146722253032E+03   -0.22003E-03   -0.87992E-05 14564   0.314E-02    0.124E-01
DAV:  37    -0.146721934954E+03    0.31808E-03   -0.39184E-04 22960   0.115E-01    0.505E-02
DAV:  38    -0.146721883879E+03    0.51076E-04   -0.34391E-05 14520   0.408E-02    0.358E-02
DAV:  39    -0.146721906023E+03   -0.22144E-04   -0.27624E-05 12636   0.279E-02    0.310E-02
DAV:  40    -0.146721820699E+03    0.85324E-04   -0.19162E-05 12260   0.379E-02    0.111E-02
DAV:  41    -0.146721845673E+03   -0.24974E-04   -0.91901E-06  9792   0.254E-02    0.154E-02
DAV:  42    -0.146721838504E+03    0.71696E-05   -0.97806E-06  9968   0.299E-02    0.903E-03
DAV:  43    -0.146721820655E+03    0.17849E-04   -0.14947E-05 11952   0.187E-02    0.372E-03
DAV:  44    -0.146721814557E+03    0.60980E-05   -0.26627E-06  9460   0.153E-02
   1 F= -.14672181E+03 E0= -.14668774E+03  d E =-.681420E-01
```

### The Fermi surface

Counting the electrons on the fine mesh at 300 K puts the Fermi level +22 meV from VASP's. The sheets are:

| Band | Share of the zone filled | States per eV and cell | Speed (10⁶ m/s) | Width (eV) |
| --- | --- | --- | --- | --- |
| 40 | 0.879 | 0.331 | 0.79 | 4.97 |
| 41 | 0.872 | 0.267 | 0.97 | 4.84 |
| 42 | 0.866 | 0.285 | 0.93 | 4.69 |
| 43 | 0.855 | 0.322 | 0.84 | 4.60 |
| 44 | 0.838 | 0.372 | 0.75 | 4.38 |
| 45 | 0.817 | 0.416 | 0.71 | 4.19 |
| 46 | 0.785 | 0.654 | 0.57 | 3.94 |
| 47 | 0.739 | 0.846 | 0.53 | 3.90 |
| 48 | 0.679 | 1.18 | 0.48 | 3.75 |
| 49 | 0.589 | 1.48 | 0.50 | 3.53 |
| 50 | 0.470 | 1.69 | 0.47 | 3.19 |
| 51 | 0.327 | 1.66 | 0.33 | 3.29 |
| 52 | 0.203 | 1.19 | 0.41 | 3.01 |
| 53 | 0.062 | 1.00 | 0.31 | 2.75 |
| 54 | 0.010 | 0.324 | 0.25 | 2.71 |
| 55 | 0.007 | 0.284 | 0.23 | 2.82 |
| 56 | 0.003 | 0.172 | 0.19 | 2.84 |
| 57 | 0.002 | 0.133 | 0.18 | 2.92 |

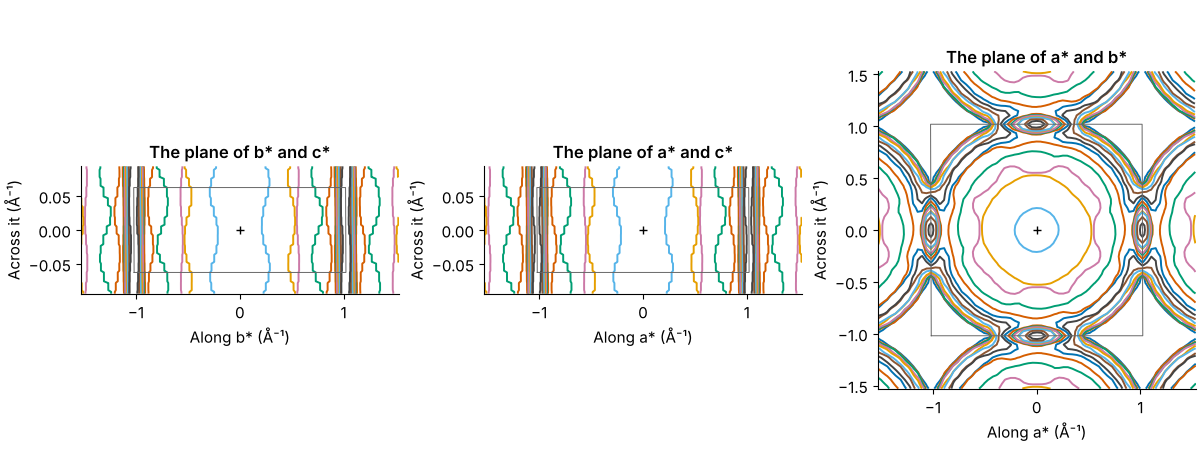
The Fermi surface of Li20Zr2Ti (F1), cut by three planes through Γ, which the cross marks. The grey outline is one cell of the reciprocal lattice, whose a*, b* and c* lie along the Cartesian directions (1.00, 0.00, −0.03), (0.00, 1.00, −0.03) and (0.00, 0.00, 1.00). A long, thin plane is stretched, so its two axes have different scales. Colours tell neighbouring bands apart, and repeat.

### Conduction

With one time τ between collisions, σ/τ = e² ∑ vv (−∂f/∂E) over a unit volume. At 300 K, in 10¹⁹ S/(m s), it is:

```
   45.480     0.043     0.018
    0.043    45.466     0.026
    0.018     0.026    21.546
```

Each principal value gives a plasma energy ħ√(σ/τε₀). With one free path λ instead, σ/λ is the same sum with each term over its speed. In 10¹⁴ S/m² it is:

```
    7.683     0.011    -0.004
    0.011     7.682    -0.003
   -0.004    -0.003     3.850
```

18 bands cross the Fermi level, with 0.55 states per eV and atom and a root mean square speed of 0.51×10⁶ m/s. The unscreened plasma energies along the principal axes are 3.2, 4.7 and 4.7 eV. The product of the resistivity and the free path is 16×10⁻¹⁶ Ω m², the inverse of the mean σ/λ, which is for grains side by side.

| T (K) | Fermi level (meV) | States per eV and atom | σ/τ (S/(m s)) | σ/τ on the coarser mesh | S (μV/K) | S on the coarser mesh |
| --- | --- | --- | --- | --- | --- | --- |
| 300 | +22 | 0.554 | 3.75×10²⁰ | 2.60×10²⁰ | −4.2 | −6.6 |
| 600 | +20 | 0.544 | 3.77×10²⁰ | 2.63×10²⁰ | −8.3 | −10.1 |
| 900 | +19 | 0.535 | 3.80×10²⁰ | 2.67×10²⁰ | −11.8 | −13.5 |

### Limits

Two bands touch within 0.1 eV of the Fermi level. The Fourier series rounds that crossing, which tends to make the density of states too high and the speeds too low. A mesh twice as coarse, on the same density, changes the mean σ/τ by 31%, and a Fourier series smooths the places where bands cross. Spin–orbit coupling is left out. The time between collisions wasn't calculated, since that needs the coupling to phonons, so no resistivity is predicted. One time for all carriers often gives a metal's Seebeck coefficient the wrong sign.
